# Thermal expansion and heat capacity: ThMn3Re2, polymorph F1

ThMn3Re2 is treated as an alloy, with no charges.

The potential here is PET-OMat (pet-omat-s v1.0.0), an open one that learned PBE and covers these elements. It has no spin–orbit coupling, and no bar covers that. Th is given a mass of 232.04, and the heat and damage of radioactive decay are left out.

A harmonic crystal doesn't expand. A real one does because its frequencies change with strain, so that straining it can lower the phonons' free energy at the cost of some elastic energy. Two routes are taken. The first expands to first order about the static structure, which gives every direction. The second finds the least of the free energy over several volumes, which also gives the bulk modulus against temperature, but it keeps the static shape of the cell at each volume. Neither includes the change of frequency that the phonons' own amplitudes bring.

Polymorph F1's values are those of ordering F1-1 (C2/m, 36 atoms) alone. It stands for 100% of the weight at 300 K, which is its own and that of any other orderings that weren't calculated and are assigned to it. It is periodic, so disorder among the sites isn't included.

## Polymorph F1

The ordering (C2/m, 36 atoms) was taken from DFT and relaxed again in PET-OMat, since phonons need a structure at rest in the forces that are used. Its volume went from 16.048 to 15.863 Å³ per atom, a change of −1.2%, and the furthest that an atom moved within the cell was 0.187 Å. The conventional cell is then a = 31.452, b = 4.647 and c = 8.127 Å, with α = 90.0°, β = 106.0° and γ = 90.0°.

The force constants come from moving each of the 36 atoms of the primitive cell by ±0.02 Å along three axes, in a supercell of 360 atoms whose shortest repeat is 18.7 Å. On a mesh of 14×8×4 wave vectors, which avoids Γ, the frequencies reach 10.70 THz and average 4.76 THz. The lowest is 0.22 THz, so none is imaginary.

The mesh's modes are spread as follows, per atom of the crystal. Each mode is divided among the elements by their shares of its kinetic energy.

| Frequency (THz) | All | Mn | Re | Th |
| --- | --- | --- | --- | --- |
| 0.00 to 0.36 | 0.0010 | 0.0002 | 0.0005 | 0.0003 |
| 0.36 to 0.71 | 0.0074 | 0.0013 | 0.0034 | 0.0027 |
| 0.71 to 1.07 | 0.0252 | 0.0022 | 0.0093 | 0.0137 |
| 1.07 to 1.43 | 0.0733 | 0.0037 | 0.0213 | 0.0482 |
| 1.43 to 1.78 | 0.1141 | 0.0052 | 0.0287 | 0.0802 |
| 1.78 to 2.14 | 0.1451 | 0.0070 | 0.0532 | 0.0849 |
| 2.14 to 2.50 | 0.1549 | 0.0098 | 0.0744 | 0.0707 |
| 2.50 to 2.85 | 0.2273 | 0.0135 | 0.1301 | 0.0837 |
| 2.85 to 3.21 | 0.1943 | 0.0147 | 0.1291 | 0.0505 |
| 3.21 to 3.57 | 0.1907 | 0.0184 | 0.1508 | 0.0215 |
| 3.57 to 3.92 | 0.1975 | 0.0348 | 0.1441 | 0.0186 |
| 3.92 to 4.28 | 0.1820 | 0.0743 | 0.0955 | 0.0123 |
| 4.28 to 4.64 | 0.1974 | 0.1201 | 0.0726 | 0.0047 |
| 4.64 to 4.99 | 0.1321 | 0.1031 | 0.0268 | 0.0021 |
| 4.99 to 5.35 | 0.1228 | 0.1099 | 0.0108 | 0.0021 |
| 5.35 to 5.70 | 0.1163 | 0.1064 | 0.0079 | 0.0021 |
| 5.70 to 6.06 | 0.0381 | 0.0355 | 0.0024 | 0.0002 |
| 6.06 to 6.42 | 0.0456 | 0.0431 | 0.0024 | 0.0001 |
| 6.42 to 6.77 | 0.1260 | 0.1188 | 0.0064 | 0.0008 |
| 6.77 to 7.13 | 0.0962 | 0.0907 | 0.0051 | 0.0003 |
| 7.13 to 7.49 | 0.0885 | 0.0838 | 0.0046 | 0.0001 |
| 7.49 to 7.84 | 0.0898 | 0.0852 | 0.0045 | 0.0001 |
| 7.84 to 8.20 | 0.0737 | 0.0698 | 0.0038 | 0.0001 |
| 8.20 to 8.56 | 0.1374 | 0.1296 | 0.0078 | 0.0000 |
| 8.56 to 8.91 | 0.0708 | 0.0676 | 0.0032 | 0.0000 |
| 8.91 to 9.27 | 0.0294 | 0.0290 | 0.0004 | 0.0000 |
| 9.27 to 9.63 | 0.0149 | 0.0148 | 0.0001 | 0.0000 |
| 9.63 to 9.98 | 0.0397 | 0.0394 | 0.0003 | 0.0000 |
| 9.98 to 10.34 | 0.0248 | 0.0246 | 0.0002 | 0.0000 |
| 10.34 to 10.70 | 0.0437 | 0.0435 | 0.0002 | 0.0000 |

### Heat capacity and entropy

With x = hν/kT, a mode adds k·x²eˣ/(eˣ − 1)² to the heat capacity, k[x/(eˣ − 1) − ln(1 − e⁻ˣ)] to the entropy, and hν/2 + kT ln(1 − e⁻ˣ) to the free energy. These are averaged over the mesh, and given per atom. The mean square frequency is 28.36 THz², which corresponds to a Debye temperature of (h/k)·√(5⟨ν²⟩/3) = 330 K.

| T (K) | Free energy (meV) | Energy (meV) | Entropy (k) | Cv (k) | Cv (J/(g K)) |
| --- | --- | --- | --- | --- | --- |
| 0 | 29.55 | 29.55 | 0.0000 | 0.0000 | 0.0000 |
| 30 | 29.42 | 29.88 | 0.1789 | 0.4367 | 0.0283 |
| 40 | 29.20 | 30.39 | 0.3444 | 0.7285 | 0.0472 |
| 50 | 28.82 | 31.14 | 0.5374 | 1.0079 | 0.0654 |
| 75 | 27.10 | 33.96 | 1.0607 | 1.5801 | 0.1025 |
| 100 | 24.26 | 37.82 | 1.5733 | 1.9771 | 0.1282 |
| 125 | 20.35 | 42.38 | 2.0452 | 2.2453 | 0.1456 |
| 150 | 15.48 | 47.43 | 2.4717 | 2.4278 | 0.1574 |
| 200 | 3.20 | 58.41 | 3.2035 | 2.6455 | 0.1716 |
| 250 | −11.94 | 70.09 | 3.8076 | 2.7619 | 0.1791 |
| 300 | −29.48 | 82.14 | 4.3177 | 2.8301 | 0.1835 |
| 350 | −49.05 | 94.44 | 4.7574 | 2.8730 | 0.1863 |
| 400 | −70.39 | 106.88 | 5.1430 | 2.9017 | 0.1882 |
| 450 | −93.31 | 119.43 | 5.4860 | 2.9217 | 0.1895 |
| 500 | −117.62 | 132.05 | 5.7946 | 2.9362 | 0.1904 |
| 600 | −169.94 | 157.44 | 6.3318 | 2.9554 | 0.1917 |
| 700 | −226.52 | 182.97 | 6.7883 | 2.9671 | 0.1924 |
| 800 | −286.76 | 208.57 | 7.1851 | 2.9747 | 0.1929 |
| 900 | −350.22 | 234.23 | 7.5358 | 2.9800 | 0.1933 |
| 1000 | −416.53 | 259.92 | 7.8499 | 2.9838 | 0.1935 |

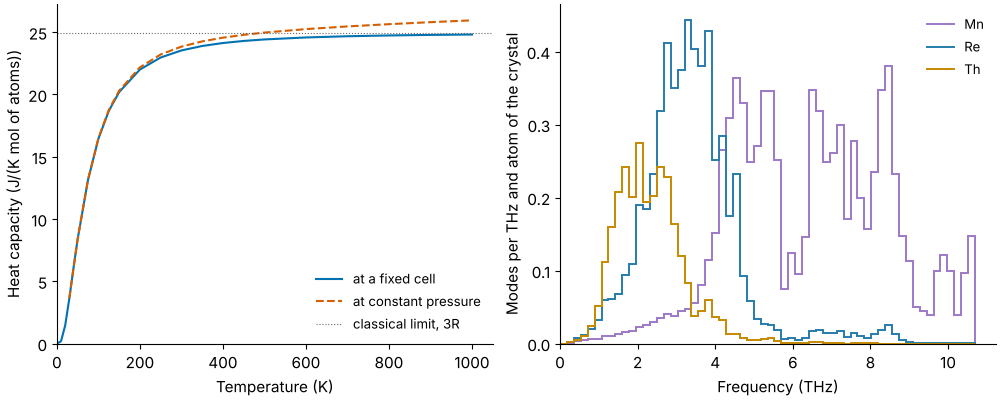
The lattice's heat capacity in F1 (left), and the density of the phonons from which it comes, divided among the elements by their shares of each mode's kinetic energy (right).

### Stiffness

The cell was strained by ±0.6% in each of the six Voigt directions, with shears as engineering strains, and its atoms were relaxed each time. x, y and z are the Cartesian axes in which the conventional cell's unit vectors are a = (1.000, 0.000, −0.006), b = (0.000, 1.000, 0.000), c = (−0.269, 0.000, 0.963). Stresses are in GPa, and positive in tension.

| Strain | xx | yy | zz | yz | xz | xy | Energy (meV/atom) | Largest shift (Å) |
| --- | --- | --- | --- | --- | --- | --- | --- | --- |
| +xx | 1.043 | 0.629 | 0.609 | 0.000 | −0.033 | 0.001 | 0.315 | 0.017 |
| −xx | −1.081 | −0.633 | −0.625 | 0.000 | 0.028 | −0.002 | 0.320 | 0.018 |
| +yy | 0.624 | 1.588 | 0.706 | 0.001 | −0.091 | −0.001 | 0.475 | 0.008 |
| −yy | −0.637 | −1.647 | −0.735 | −0.001 | 0.098 | 0.000 | 0.487 | 0.009 |
| +zz | 0.617 | 0.713 | 1.496 | 0.000 | −0.044 | 0.000 | 0.450 | 0.011 |
| −zz | −0.637 | −0.735 | −1.566 | 0.000 | 0.044 | −0.001 | 0.463 | 0.012 |
| +yz | −0.001 | −0.002 | −0.002 | 0.434 | 0.001 | −0.065 | 0.129 | 0.005 |
| −yz | −0.002 | −0.004 | −0.003 | −0.434 | 0.002 | 0.064 | 0.129 | 0.005 |
| +xz | −0.019 | −0.089 | −0.051 | 0.000 | 0.261 | 0.001 | 0.081 | 0.017 |
| −xz | 0.021 | 0.092 | 0.038 | 0.000 | −0.269 | −0.001 | 0.081 | 0.017 |
| +xy | −0.001 | 0.000 | 0.002 | −0.064 | 0.005 | 0.211 | 0.062 | 0.018 |
| −xy | −0.004 | 0.000 | 0.002 | 0.064 | 0.003 | −0.211 | 0.063 | 0.018 |

Each column of the stiffness is the difference between two such stresses over 0.012. So C₁₁ = (1.043 − (−1.081))/0.012 = 177.0 GPa. Making the matrix symmetric and giving it the relaxed structure's symmetry changes no entry by more than 1.0 GPa.

| C (GPa) | xx | yy | zz | yz | xz | xy |
| --- | --- | --- | --- | --- | --- | --- |
| xx | 177.0 | 105.1 | 103.7 | 0.0 | −4.2 | 0.3 |
| yy | 105.1 | 269.6 | 120.4 | 0.2 | −15.4 | 0.0 |
| zz | 103.7 | 120.4 | 255.2 | 0.1 | −7.4 | 0.0 |
| yz | 0.0 | 0.2 | 0.1 | 72.3 | −0.1 | −10.7 |
| xz | −4.2 | −15.4 | −7.4 | −0.1 | 44.2 | 0.2 |
| xy | 0.3 | 0.0 | 0.0 | −10.7 | 0.2 | 35.2 |

Its least eigenvalue is 32.3 GPa, so it resists every strain. Its inverse is the compliance S, and one over the sum of S's upper left nine entries is the static bulk modulus under even pressure, 142.7 GPa.

### Grüneisen parameters

The force constants were calculated again in each of the twelve strained cells. A mode with eigenvector e and angular frequency ω then has γᵢ = −⟨e|∂D/∂εᵢ|e⟩/(2ω²) = −∂ln ω/∂εᵢ, where D is the dynamical matrix, and its volume parameter is the mean of γ along x, y and z. The optical modes at Γ are these. Modes within 0.005 THz share their mean.

| Mode | THz | Mostly | γ xx | γ yy | γ zz | γ volume |
| --- | --- | --- | --- | --- | --- | --- |
| 4 | 1.07 | Th 45% | −0.61 | −1.78 | 1.35 | −0.35 |
| 5 | 1.11 | Re 49% | 2.28 | 0.91 | −0.09 | 1.03 |
| 6 | 1.32 | Th 60% | 0.51 | 1.43 | −0.10 | 0.61 |
| 7 | 1.41 | Re 43% | 3.21 | 0.89 | 0.06 | 1.39 |
| 8 | 1.76 | Re 78% | −0.10 | 1.29 | −0.15 | 0.34 |
| 9 | 1.78 | Th 97% | 0.65 | 0.89 | 1.60 | 1.05 |
| 10 | 1.85 | Th 79% | 1.83 | 0.62 | 1.67 | 1.38 |
| 11 | 1.94 | Th 81% | 3.43 | 1.78 | 3.67 | 2.96 |
| 12 | 2.01 | Th 89% | 2.08 | 0.05 | 1.78 | 1.30 |
| 13 | 2.17 | Th 64% | 0.30 | 0.30 | 1.46 | 0.69 |
| 14 | 2.21 | Th 53% | 0.81 | 0.37 | 1.16 | 0.78 |
| 15 | 2.24 | Th 63% | 1.54 | 0.80 | 0.69 | 1.01 |
| 16 | 2.27 | Th 42% | 2.86 | 2.71 | 1.36 | 2.31 |
| 17 | 2.35 | Th 49% | 1.62 | 0.30 | 1.53 | 1.15 |
| 18 | 2.37 | Re 55% | 1.37 | 2.63 | 0.74 | 1.58 |
| 19 | 2.39 | Re 52% | 3.84 | 0.13 | 1.15 | 1.70 |
| 20 | 2.41 | Th 90% | −2.24 | 0.94 | 0.72 | −0.19 |
| 21 | 2.46 | Th 57% | 4.16 | 1.64 | 1.28 | 2.36 |
| 22 | 2.53 | Re 58% | 0.43 | 0.85 | 1.16 | 0.81 |
| 23 | 2.63 | Th 50% | 3.20 | 2.78 | 2.01 | 2.66 |
| 24 | 2.65 | Re 67% | 1.15 | 0.83 | 2.08 | 1.35 |
| 25 | 2.66 | Re 80% | 2.58 | 1.48 | 2.29 | 2.12 |
| 26 | 2.68 | Re 67% | 2.08 | 0.88 | 2.79 | 1.92 |
| 27 | 2.81 | Th 45% | 2.28 | 3.41 | 1.29 | 2.33 |
| 28 | 2.84 | Re 60% | 3.04 | 1.45 | 2.71 | 2.40 |
| 29 | 2.85 | Re 65% | 2.10 | 1.24 | 3.13 | 2.16 |
| 30 | 2.94 | Re 82% | 1.28 | 1.98 | 1.74 | 1.67 |
| 31 | 2.94 | Re 74% | 1.28 | 1.98 | 1.74 | 1.67 |
| 32 | 2.99 | Re 83% | 0.82 | 2.02 | 1.46 | 1.43 |
| 33 | 3.03 | Re 50% | 0.59 | −0.61 | 0.26 | 0.08 |
| 34 | 3.11 | Re 67% | 1.40 | 2.67 | 1.47 | 1.84 |
| 35 | 3.14 | Re 59% | 0.93 | 0.22 | 1.24 | 0.80 |
| 36 | 3.18 | Re 80% | 1.46 | 1.83 | 2.91 | 2.07 |
| 37 | 3.30 | Th 63% | 3.53 | 1.45 | 0.75 | 1.91 |
| 38 | 3.38 | Re 90% | 0.65 | 3.18 | 1.27 | 1.70 |
| 39 | 3.41 | Re 77% | 0.86 | 1.33 | 3.09 | 1.76 |
| 40 | 3.42 | Re 74% | 0.26 | −0.17 | 2.83 | 0.97 |
| 41 | 3.45 | Re 71% | 0.95 | 3.90 | 1.34 | 2.06 |
| 42 | 3.57 | Re 80% | 1.24 | 1.60 | 2.33 | 1.72 |
| 43 | 3.59 | Re 52% | 1.47 | 4.09 | 1.66 | 2.41 |
| 44 | 3.70 | Re 55% | 1.94 | 2.86 | 1.02 | 1.94 |
| 45 | 3.72 | Mn 53% | 1.01 | 1.18 | 3.25 | 1.81 |
| 46 | 3.80 | Re 63% | 1.56 | 1.44 | 2.49 | 1.83 |
| 47 | 3.81 | Re 51% | 1.87 | 1.46 | 2.83 | 2.06 |
| 48 | 3.86 | Re 75% | 1.66 | 1.62 | 3.46 | 2.25 |
| 49 | 3.88 | Mn 63% | 1.15 | 3.41 | 1.68 | 2.08 |
| 50 | 3.92 | Re 55% | 1.82 | 3.26 | 1.79 | 2.29 |
| 51 | 4.00 | Re 69% | 3.78 | 0.52 | 0.42 | 1.57 |
| 52 | 4.12 | Re 76% | 1.66 | 0.90 | 2.27 | 1.61 |
| 53 | 4.15 | Re 86% | 1.66 | 0.26 | 1.98 | 1.30 |
| 54 | 4.16 | Mn 67% | 1.56 | 3.13 | 1.45 | 2.05 |
| 55 | 4.18 | Mn 64% | 1.39 | 2.74 | 1.33 | 1.82 |
| 56 | 4.21 | Re 70% | 1.38 | 0.72 | 1.75 | 1.28 |
| 57 | 4.27 | Mn 60% | 1.82 | 3.61 | 1.60 | 2.34 |
| 58 | 4.31 | Mn 66% | 1.06 | 0.28 | 1.61 | 0.98 |
| 59 | 4.36 | Mn 55% | 2.22 | 1.52 | 2.05 | 1.93 |
| 60 | 4.36 | Mn 77% | 1.77 | 2.30 | 1.98 | 2.02 |
| 61 | 4.41 | Mn 97% | 1.23 | 2.53 | 1.75 | 1.84 |
| 62 | 4.43 | Mn 90% | 1.17 | 2.42 | 1.65 | 1.75 |
| 63 | 4.47 | Re 58% | 3.11 | 0.41 | 1.64 | 1.72 |
| 64 | 4.55 | Re 79% | 2.87 | 0.99 | 1.32 | 1.72 |
| 65 | 4.56 | Mn 86% | 1.51 | 2.24 | 1.69 | 1.81 |
| 66 | 4.58 | Mn 85% | 1.32 | 1.82 | 1.45 | 1.53 |
| 67 | 4.58 | Mn 70% | 1.57 | 0.91 | 2.23 | 1.57 |
| 68 | 4.79 | Mn 81% | 1.48 | −0.35 | 0.70 | 0.61 |
| 69 | 4.90 | Mn 78% | 1.58 | 1.22 | 1.62 | 1.47 |
| 70 | 4.94 | Mn 76% | 2.41 | 1.40 | 2.13 | 1.98 |
| 71 | 5.04 | Mn 57% | 2.44 | 0.16 | 0.91 | 1.17 |
| 72 | 5.28 | Mn 83% | 3.01 | 1.24 | 2.37 | 2.21 |
| 73 | 5.32 | Mn 92% | 0.88 | 2.76 | 1.14 | 1.59 |
| 74 | 5.40 | Mn 97% | 1.32 | 2.10 | 1.45 | 1.62 |
| 75 | 5.49 | Mn 88% | 1.80 | −0.58 | 1.70 | 0.97 |
| 76 | 5.61 | Mn 87% | 3.69 | 1.35 | 2.60 | 2.55 |
| 77 | 5.63 | Mn 92% | 1.94 | 1.14 | 2.57 | 1.88 |
| 78 | 6.32 | Mn 94% | 1.56 | 1.34 | 3.00 | 1.97 |
| 79 | 6.48 | Mn 98% | 1.39 | 2.33 | 1.38 | 1.70 |
| 80 | 6.55 | Mn 96% | 1.56 | 1.41 | 1.61 | 1.53 |
| 81 | 6.58 | Mn 96% | 1.17 | 1.82 | 0.93 | 1.31 |
| 82 | 6.78 | Mn 93% | 1.42 | 0.97 | 1.64 | 1.34 |
| 83 | 6.82 | Mn 95% | 1.34 | 1.09 | 1.42 | 1.28 |
| 84 | 7.09 | Mn 95% | 1.18 | 1.57 | 2.39 | 1.71 |
| 85 | 7.16 | Mn 93% | 0.88 | 3.10 | 1.63 | 1.87 |
| 86 | 7.21 | Mn 95% | 1.44 | 1.79 | 2.43 | 1.89 |
| 87 | 7.25 | Mn 98% | 1.16 | 1.67 | 1.24 | 1.36 |
| 88 | 7.33 | Mn 96% | 0.87 | 2.08 | 2.12 | 1.69 |
| 89 | 7.51 | Mn 95% | 0.84 | 2.14 | 2.12 | 1.70 |
| 90 | 7.66 | Mn 94% | 0.66 | 2.88 | 1.55 | 1.70 |
| 91 | 7.78 | Mn 95% | 1.02 | 0.84 | 1.48 | 1.11 |
| 92 | 7.86 | Mn 94% | 0.86 | 1.87 | 2.36 | 1.69 |
| 93 | 7.87 | Mn 94% | 0.88 | 2.02 | 2.13 | 1.67 |
| 94 | 7.88 | Mn 94% | 0.87 | 2.48 | 1.82 | 1.72 |
| 95 | 7.92 | Mn 93% | 0.80 | 1.81 | 2.77 | 1.79 |
| 96 | 8.08 | Mn 96% | 1.49 | 1.31 | 1.09 | 1.30 |
| 97 | 8.12 | Mn 95% | 0.86 | 2.30 | 2.51 | 1.89 |
| 98 | 8.30 | Mn 92% | 1.07 | 1.61 | 2.21 | 1.63 |
| 99 | 8.35 | Mn 92% | 0.89 | 2.12 | 2.66 | 1.89 |
| 100 | 8.43 | Mn 94% | 1.20 | 2.26 | 1.85 | 1.77 |
| 101 | 8.44 | Mn 94% | 1.29 | 2.07 | 1.73 | 1.70 |
| 102 | 8.51 | Mn 92% | 1.05 | 2.48 | 1.98 | 1.84 |
| 103 | 8.70 | Mn 97% | 0.84 | 1.69 | 2.45 | 1.66 |
| 104 | 8.97 | Mn 99% | 0.90 | 1.71 | 2.85 | 1.82 |
| 105 | 9.43 | Mn 99% | 0.72 | 2.55 | 2.81 | 2.03 |
| 106 | 9.50 | Mn 99% | 0.75 | 2.49 | 2.71 | 1.98 |
| 107 | 10.30 | Mn 100% | 1.37 | 2.39 | 1.98 | 1.91 |
| 108 | 10.32 | Mn 100% | 1.38 | 2.56 | 1.95 | 1.96 |

Over the whole mesh, with the branches numbered by frequency at each wave vector:

| Branch | Range (THz) | Mean γ | Its standard deviation | Heat capacity at 300 K (k) | Mostly |
| --- | --- | --- | --- | --- | --- |
| 1 | 0.22 to 1.22 | −0.13 | 2.54 | 0.998 | Th 59% |
| 2 | 0.25 to 1.32 | 0.40 | 0.88 | 0.998 | Th 61% |
| 3 | 0.50 to 1.47 | 0.80 | 0.93 | 0.997 | Th 66% |
| 4 | 0.77 to 1.52 | 1.02 | 0.81 | 0.996 | Th 69% |
| 5 | 0.93 to 1.59 | 1.06 | 0.76 | 0.995 | Th 69% |
| 6 | 1.38 to 1.69 | 1.04 | 0.94 | 0.995 | Th 70% |
| 7 | 1.41 to 1.79 | 1.01 | 0.81 | 0.994 | Th 69% |
| 8 | 1.55 to 1.87 | 0.97 | 0.58 | 0.993 | Th 67% |
| 9 | 1.66 to 2.03 | 1.17 | 0.50 | 0.993 | Th 61% |
| 10 | 1.71 to 2.05 | 1.12 | 0.45 | 0.992 | Th 60% |
| 11 | 1.87 to 2.12 | 1.08 | 0.42 | 0.992 | Th 58% |
| 12 | 1.93 to 2.16 | 1.17 | 0.31 | 0.991 | Th 55% |
| 13 | 1.97 to 2.18 | 1.12 | 0.28 | 0.991 | Th 53% |
| 14 | 2.03 to 2.27 | 1.37 | 0.32 | 0.990 | Th 52% |
| 15 | 2.08 to 2.36 | 1.31 | 0.24 | 0.989 | Th 47% |
| 16 | 2.10 to 2.42 | 1.40 | 0.24 | 0.989 | Th 47% |
| 17 | 2.20 to 2.52 | 1.48 | 0.47 | 0.988 | Th 47% |
| 18 | 2.25 to 2.55 | 1.49 | 0.42 | 0.988 | Th 48% |
| 19 | 2.35 to 2.62 | 1.50 | 0.25 | 0.987 | Re 55% |
| 20 | 2.41 to 2.69 | 1.56 | 0.29 | 0.986 | Re 58% |
| 21 | 2.46 to 2.75 | 1.60 | 0.34 | 0.986 | Re 54% |
| 22 | 2.49 to 2.78 | 1.70 | 0.32 | 0.985 | Re 55% |
| 23 | 2.55 to 2.81 | 1.87 | 0.32 | 0.985 | Re 56% |
| 24 | 2.59 to 2.83 | 1.73 | 0.31 | 0.985 | Re 58% |
| 25 | 2.64 to 2.87 | 1.73 | 0.24 | 0.984 | Re 59% |
| 26 | 2.67 to 2.89 | 1.77 | 0.24 | 0.984 | Re 62% |
| 27 | 2.74 to 2.93 | 1.79 | 0.22 | 0.983 | Re 60% |
| 28 | 2.78 to 2.95 | 1.77 | 0.21 | 0.983 | Re 64% |
| 29 | 2.82 to 3.00 | 1.74 | 0.23 | 0.982 | Re 64% |
| 30 | 2.88 to 3.05 | 1.80 | 0.21 | 0.981 | Re 63% |
| 31 | 2.93 to 3.10 | 1.67 | 0.24 | 0.981 | Re 70% |
| 32 | 2.97 to 3.14 | 1.56 | 0.24 | 0.980 | Re 70% |
| 33 | 3.02 to 3.23 | 1.59 | 0.28 | 0.979 | Re 70% |
| 34 | 3.08 to 3.27 | 1.62 | 0.29 | 0.979 | Re 72% |
| 35 | 3.15 to 3.35 | 1.67 | 0.23 | 0.978 | Re 76% |
| 36 | 3.19 to 3.36 | 1.69 | 0.19 | 0.977 | Re 78% |
| 37 | 3.25 to 3.42 | 1.76 | 0.20 | 0.977 | Re 79% |
| 38 | 3.28 to 3.45 | 1.75 | 0.18 | 0.976 | Re 78% |
| 39 | 3.31 to 3.56 | 1.77 | 0.18 | 0.975 | Re 76% |
| 40 | 3.43 to 3.62 | 1.81 | 0.18 | 0.974 | Re 81% |
| 41 | 3.47 to 3.64 | 1.83 | 0.12 | 0.974 | Re 81% |
| 42 | 3.52 to 3.66 | 1.87 | 0.17 | 0.973 | Re 80% |
| 43 | 3.59 to 3.73 | 1.87 | 0.19 | 0.972 | Re 77% |
| 44 | 3.64 to 3.76 | 1.79 | 0.14 | 0.971 | Re 69% |
| 45 | 3.71 to 3.79 | 1.75 | 0.15 | 0.970 | Re 71% |
| 46 | 3.76 to 3.87 | 1.80 | 0.19 | 0.970 | Re 71% |
| 47 | 3.78 to 3.91 | 1.83 | 0.22 | 0.969 | Re 71% |
| 48 | 3.85 to 3.94 | 1.94 | 0.21 | 0.968 | Re 71% |
| 49 | 3.89 to 4.06 | 1.86 | 0.21 | 0.967 | Re 62% |
| 50 | 3.95 to 4.10 | 1.81 | 0.35 | 0.966 | Re 55% |
| 51 | 3.98 to 4.15 | 1.79 | 0.23 | 0.965 | Re 50% |
| 52 | 4.08 to 4.23 | 1.66 | 0.25 | 0.964 | Re 50% |
| 53 | 4.10 to 4.27 | 1.65 | 0.29 | 0.963 | Re 51% |
| 54 | 4.12 to 4.33 | 1.63 | 0.19 | 0.963 | Re 49% |
| 55 | 4.18 to 4.40 | 1.64 | 0.19 | 0.962 | Mn 53% |
| 56 | 4.19 to 4.52 | 1.56 | 0.22 | 0.961 | Mn 54% |
| 57 | 4.24 to 4.56 | 1.55 | 0.33 | 0.960 | Mn 65% |
| 58 | 4.32 to 4.61 | 1.29 | 0.40 | 0.959 | Mn 63% |
| 59 | 4.36 to 4.67 | 1.27 | 0.38 | 0.958 | Mn 59% |
| 60 | 4.38 to 4.68 | 1.55 | 0.24 | 0.957 | Mn 61% |
| 61 | 4.43 to 4.75 | 1.65 | 0.19 | 0.956 | Mn 69% |
| 62 | 4.44 to 4.80 | 1.61 | 0.13 | 0.955 | Mn 77% |
| 63 | 4.48 to 4.83 | 1.58 | 0.13 | 0.954 | Mn 76% |
| 64 | 4.56 to 5.00 | 1.53 | 0.21 | 0.953 | Mn 71% |
| 65 | 4.58 to 5.11 | 1.66 | 0.24 | 0.951 | Mn 79% |
| 66 | 4.59 to 5.17 | 1.67 | 0.26 | 0.950 | Mn 82% |
| 67 | 4.61 to 5.22 | 1.76 | 0.35 | 0.948 | Mn 84% |
| 68 | 4.77 to 5.28 | 1.70 | 0.52 | 0.946 | Mn 89% |
| 69 | 4.89 to 5.32 | 1.78 | 0.30 | 0.945 | Mn 89% |
| 70 | 4.91 to 5.37 | 1.88 | 0.43 | 0.944 | Mn 89% |
| 71 | 4.98 to 5.49 | 1.69 | 0.27 | 0.942 | Mn 87% |
| 72 | 5.26 to 5.53 | 1.71 | 0.24 | 0.940 | Mn 91% |
| 73 | 5.31 to 5.66 | 1.68 | 0.22 | 0.938 | Mn 92% |
| 74 | 5.38 to 6.07 | 1.72 | 0.14 | 0.934 | Mn 94% |
| 75 | 5.48 to 6.46 | 1.60 | 0.26 | 0.931 | Mn 92% |
| 76 | 5.58 to 6.49 | 1.78 | 0.21 | 0.929 | Mn 92% |
| 77 | 5.62 to 6.52 | 1.83 | 0.25 | 0.926 | Mn 92% |
| 78 | 5.79 to 6.66 | 1.74 | 0.15 | 0.920 | Mn 94% |
| 79 | 5.87 to 6.80 | 1.69 | 0.14 | 0.917 | Mn 94% |
| 80 | 6.15 to 6.93 | 1.65 | 0.12 | 0.913 | Mn 94% |
| 81 | 6.22 to 7.04 | 1.58 | 0.14 | 0.912 | Mn 94% |
| 82 | 6.53 to 7.11 | 1.53 | 0.15 | 0.909 | Mn 95% |
| 83 | 6.59 to 7.23 | 1.57 | 0.13 | 0.908 | Mn 94% |
| 84 | 6.61 to 7.33 | 1.60 | 0.14 | 0.905 | Mn 94% |
| 85 | 6.69 to 7.40 | 1.58 | 0.16 | 0.903 | Mn 94% |
| 86 | 6.73 to 7.45 | 1.74 | 0.11 | 0.900 | Mn 94% |
| 87 | 6.90 to 7.47 | 1.71 | 0.14 | 0.897 | Mn 95% |
| 88 | 7.04 to 7.52 | 1.66 | 0.26 | 0.895 | Mn 95% |
| 89 | 7.16 to 7.59 | 1.62 | 0.19 | 0.891 | Mn 94% |
| 90 | 7.19 to 7.68 | 1.62 | 0.15 | 0.889 | Mn 95% |
| 91 | 7.40 to 7.77 | 1.44 | 0.23 | 0.885 | Mn 95% |
| 92 | 7.62 to 7.87 | 1.56 | 0.09 | 0.882 | Mn 95% |
| 93 | 7.75 to 7.94 | 1.39 | 0.27 | 0.878 | Mn 95% |
| 94 | 7.96 to 8.10 | 1.52 | 0.12 | 0.873 | Mn 95% |
| 95 | 8.00 to 8.30 | 1.76 | 0.21 | 0.869 | Mn 96% |
| 96 | 8.08 to 8.37 | 1.74 | 0.21 | 0.868 | Mn 95% |
| 97 | 8.14 to 8.44 | 1.79 | 0.13 | 0.865 | Mn 95% |
| 98 | 8.23 to 8.54 | 1.76 | 0.11 | 0.862 | Mn 94% |
| 99 | 8.27 to 8.59 | 1.78 | 0.09 | 0.861 | Mn 94% |
| 100 | 8.42 to 8.66 | 1.75 | 0.06 | 0.858 | Mn 93% |
| 101 | 8.44 to 8.81 | 1.80 | 0.05 | 0.856 | Mn 94% |
| 102 | 8.52 to 9.03 | 1.76 | 0.04 | 0.852 | Mn 96% |
| 103 | 8.64 to 9.34 | 1.75 | 0.02 | 0.845 | Mn 97% |
| 104 | 8.82 to 9.70 | 1.74 | 0.06 | 0.838 | Mn 99% |
| 105 | 9.43 to 10.01 | 1.97 | 0.05 | 0.819 | Mn 99% |
| 106 | 9.59 to 10.10 | 1.94 | 0.08 | 0.814 | Mn 99% |
| 107 | 9.91 to 10.63 | 1.87 | 0.02 | 0.797 | Mn 99% |
| 108 | 10.02 to 10.70 | 1.91 | 0.04 | 0.795 | Mn 100% |

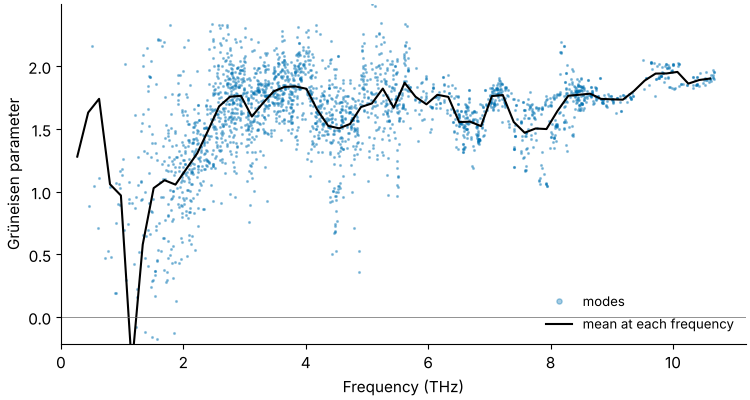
The volume Grüneisen parameters of 2,500 modes of F1 picked at random from the mesh, of which 28 lie outside the plot. A positive one softens as the crystal swells. Modes with a negative one hold 1.2% of the heat capacity at 300 K.

### Expansion to first order

Warming at a fixed cell builds up a thermal pressure, positive in compression, whose slope with temperature is Σ c·γᵢ/V over the modes, where c is a mode's heat capacity. Letting the cell yield turns that into α = S·Σ c·γ/V. At 300 K, Cv = 2.8301 k per atom and V = 15.863 Å³ per atom, so Cv/V = 2.4631 MPa/K.

| Direction | γ, weighted by heat capacity | Thermal pressure's slope (MPa/K) | α (10⁻⁶/K) |
| --- | --- | --- | --- |
| xx | 1.398 | 3.443 | 10.07 |
| yy | 1.614 | 3.974 | 5.90 |
| zz | 1.737 | 4.279 | 9.57 |
| yz | −0.007 | −0.016 | −0.31 |
| xz | −0.283 | −0.698 | −11.19 |
| xy | −0.004 | −0.009 | −0.37 |

The first three add up to a volume coefficient of 25.5×10⁻⁶/K, and the shears are engineering strains. The tensor's principal values are 4.2, 5.9, 15.4×10⁻⁶/K. Zero-point motion alone swells the static cell by 0.32% in volume. The heat capacity at constant pressure adds T·V·α·C·α, which is 0.0368 k per atom at 300 K.

| T (K) | γ = αBV/Cv | α along a (10⁻⁶/K) | along b | along c | α volume | Volume over the static one (%) | Cp (J/(K mol of atoms)) |
| --- | --- | --- | --- | --- | --- | --- | --- |
| 30 | 1.138 | 1.70 | 0.42 | 2.25 | 3.03 | 0.323 | 3.631 |
| 40 | 1.268 | 3.04 | 0.86 | 3.57 | 5.64 | 0.328 | 6.060 |
| 50 | 1.342 | 4.33 | 1.32 | 4.75 | 8.25 | 0.334 | 8.386 |
| 75 | 1.422 | 6.74 | 2.43 | 7.09 | 13.71 | 0.362 | 13.161 |
| 100 | 1.451 | 8.11 | 3.38 | 8.74 | 17.49 | 0.402 | 16.488 |
| 125 | 1.463 | 8.87 | 4.10 | 9.89 | 20.04 | 0.449 | 18.748 |
| 150 | 1.469 | 9.32 | 4.63 | 10.69 | 21.76 | 0.501 | 20.298 |
| 200 | 1.476 | 9.80 | 5.30 | 11.66 | 23.81 | 0.616 | 22.174 |
| 250 | 1.478 | 10.02 | 5.68 | 12.19 | 24.90 | 0.738 | 23.207 |
| 300 | 1.480 | 10.14 | 5.90 | 12.50 | 25.54 | 0.864 | 23.837 |
| 350 | 1.481 | 10.22 | 6.05 | 12.70 | 25.95 | 0.993 | 24.256 |
| 400 | 1.481 | 10.26 | 6.14 | 12.83 | 26.21 | 1.123 | 24.556 |
| 450 | 1.481 | 10.30 | 6.21 | 12.92 | 26.40 | 1.255 | 24.783 |
| 500 | 1.482 | 10.32 | 6.26 | 12.99 | 26.54 | 1.387 | 24.964 |
| 600 | 1.482 | 10.35 | 6.32 | 13.08 | 26.72 | 1.653 | 25.243 |
| 700 | 1.482 | 10.37 | 6.36 | 13.13 | 26.83 | 1.921 | 25.458 |
| 800 | 1.482 | 10.38 | 6.39 | 13.17 | 26.90 | 2.190 | 25.639 |
| 900 | 1.482 | 10.39 | 6.41 | 13.19 | 26.95 | 2.459 | 25.799 |
| 1000 | 1.483 | 10.40 | 6.42 | 13.21 | 26.98 | 2.729 | 25.947 |

Under 30 K the mesh is too coarse for the few modes that count.

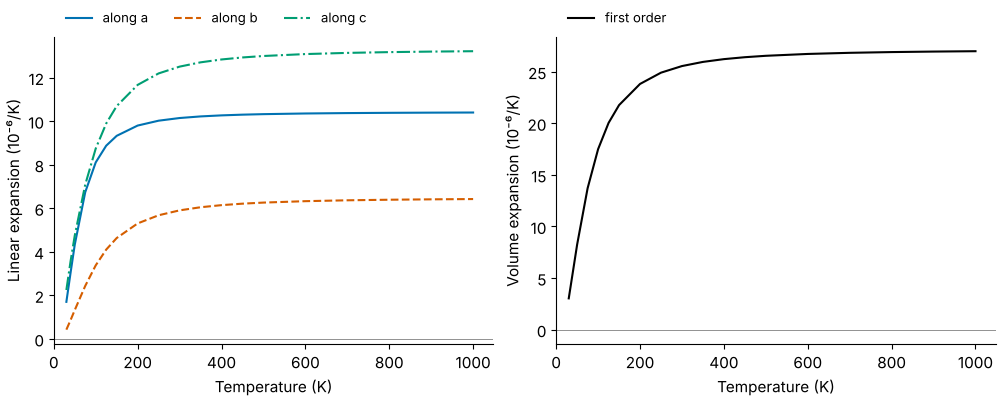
The coefficients of thermal expansion of F1, along the conventional cell's axes to first order (left) and of its volume (right).

### The quasi-harmonic approximation over volume

At each of these volumes the cell's shape and the atoms were relaxed in the static potential, and the phonons were calculated again. Energies are in meV per atom, the static one being measured from the static minimum.

| Change (%) | Volume (Å³/atom) | Static energy | Static pressure (GPa) | Lowest mode (THz) | Mean (THz) | Phonons' free energy at 0 K | 300 K | 600 K | 900 K | In the fit |
| --- | --- | --- | --- | --- | --- | --- | --- | --- | --- | --- |
| −3.5 | 15.308 | 8.24 | 4.973 | 0.21 | 5.010 | 31.08 | −25.50 | −162.35 | −338.94 | no |
| −2.0 | 15.546 | 2.65 | 2.609 | 0.21 | 4.888 | 30.32 | −27.60 | −166.37 | −344.91 | no |
| −1.0 | 15.705 | 0.72 | 1.461 | 0.22 | 4.832 | 29.97 | −28.36 | −167.80 | −347.05 | no |
| 0.0 | 15.863 | 0.00 | 0.000 | 0.22 | 4.763 | 29.55 | −29.48 | −169.94 | −350.22 | no |
| 1.0 | 16.022 | 0.69 | −1.319 | 0.41i | 4.673 | 28.99 | −31.15 | −173.09 | −354.84 | no |
| 2.0 | 16.181 | 2.57 | −2.555 | 0.22 | 4.637 | 28.77 | −31.64 | −174.10 | −356.41 | no |
| 3.5 | 16.419 | 7.74 | −4.351 | 0.21 | 4.535 | 28.14 | −33.59 | −177.86 | −362.02 | no |
| 5.0 | 16.657 | 15.44 | −6.023 | 0.20 | 4.442 | 27.56 | −35.67 | −181.91 | −368.05 | no |
| 7.0 | 16.974 | 29.54 | −8.170 | 0.20 | 4.329 | 26.86 | −38.02 | −186.47 | −374.87 | no |
| 9.5 | 17.370 | 52.58 | −10.315 | 0.20 | 4.234 | 26.27 | −39.88 | −190.07 | −380.22 | no |

Modes that are imaginary or under 0.1 THz are left out of the sums, and take their entropy with them. So the fit uses the longest run of volumes round the static one in which a real lowest mode keeps a third of its frequency, the share that is left out changes by under 0.05%, the cell relaxed, and the results lie on smooth curves.

Fewer than five volumes remain, or the least free energy lies outside them even at 0 K, so this route gives no value.

### Error bars

The first-order calculation was repeated with a supercell of 216 atoms, a mesh of 10×6×4 and strains of ±1.0%. Its lowest mode is 0.25 THz. At 300 K the two runs give the following.

| Run | α along a (10⁻⁶/K) | along b | along c | α volume | γ = αBV/Cv | Static B (GPa) | Cp (J/(K mol of atoms)) | Entropy (J/(K mol of atoms)) |
| --- | --- | --- | --- | --- | --- | --- | --- | --- |
| Main | 10.14 | 5.90 | 12.50 | 25.54 | 1.48 | 142.68 | 23.84 | 35.90 |
| Repeated | 11.91 | 5.67 | 11.94 | 25.84 | 1.39 | 132.05 | 23.83 | 35.90 |

| Value | Source | Arithmetic | Change |
| --- | --- | --- | --- |
| Volume expansion, first order (10⁻⁶/K) | supercell, mesh and strain | 25.84 − 25.54 | 0.30 |
| Grüneisen parameter, αBV/Cv | supercell, mesh and strain | 1.39 − 1.48 | −0.09 |
| Cp (J/(K mol of atoms)) | supercell, mesh and strain | 23.83 − 23.84 | −0.01 |
| Cp (J/(K mol of atoms)) | the expansion's bar | 2 × 0.30/25.54 × 0.31, which is Cp − Cv | 0.01 |
| Vibrational entropy (J/(K mol of atoms)) | supercell, mesh and strain | 35.90 − 35.90 | 0.00 |
| Static bulk modulus (GPa) | supercell, mesh and strain | 132.05 − 142.68 | −10.63 |

A value's bar is the root of the sum of the squares of its changes, and at least one in the last place that is printed.

## The polymorph's values

| At 300 K | Value | Error bar | The bar covers |
| --- | --- | --- | --- |
| Volume expansion, first order (10⁻⁶/K) | 25.5 | ±0.3 | supercell, mesh and strain |
| Grüneisen parameter, αBV/Cv | 1.48 | ±0.09 | supercell, mesh and strain |
| Cp (J/(K mol of atoms)) | 23.84 | ±0.01 | supercell, mesh and strain; the expansion's bar |
| Vibrational entropy (J/(K mol of atoms)) | 35.90 | ±0.01 | supercell, mesh and strain |
| Static bulk modulus (GPa) | 142.7 | ±10.6 | supercell, mesh and strain |
| Cp (J/(g K)) | 0.186 | ±0.001 | supercell, mesh and strain; the expansion's bar |
| Debye temperature of the hot limit, from the mean square frequency (K) | 330 | not calculated | nothing |

The linear expansion of F1 at 300 K, to first order and in 10⁻⁶/K, is:

| Run | Along a | Along b | Along c | Least principal value | Middle | Greatest |
| --- | --- | --- | --- | --- | --- | --- |
| Main | 10.1 | 5.9 | 12.5 | 4.2 | 5.9 | 15.4 |
| Repeated with other settings | 11.9 | 5.7 | 11.9 | 3.4 | 5.7 | 16.8 |

No bar covers anharmonicity beyond the quasi-harmonic level or the functional's error. For F1 the route over volume gave too little to compare with, so the expansion's bar lacks the two theories' difference, which may be its largest part. As relaxed in the potential, F1 has only the symmetry P1 within the tolerance used, so tensors' entries that DFT's C2/m forbids, and small differences between its equal sites, shouldn't be trusted. This potential isn't exactly invariant under rotation, so that need not be a real distortion. The potential has no spins, so magnetic order, its heat capacity and its coupling to the lattice are left out. Values above room temperature assume that the phase survives. The electrons' heat capacity is left out.

## Warnings and later runs



Further known sources of error: the size of the finite steps or strains.
